# Absorption with the atoms in motion: LiInAgAuI6, polymorph F1

The nominal charges in LiInAgAuI6 are Li +1, In +3, Ag +1, Au +1 and I -1.

## Absorption with the atoms in motion, of LiInAgAuI6 in polymorph F1

Structure: F1-1 (P1), 20 atoms, which stands for 69% of the polymorph's weight at 300 K; these results are for that ordering alone

Displacing a supercell's atoms lets light drive transitions that the static crystal forbids, by momentum or by symmetry, and it shifts and smears the allowed ones. So the independent-particle spectrum of the main supercell of 60 atoms, from the calculation of the gap against temperature, is compared at rest and as displaced for 300 K. Each is VASP's, in r²SCAN+rVV10 at the held density, on a 3×3×2 mesh of 9 distinct wave vectors, with Gaussians of 0.1 eV. It is used up to 5.97 eV, within which the empty bands cover every transition. The density comes from one wave vector and the mesh need not have the crystal's symmetry, so directions that should be alike can differ a little.

### At rest

The least gap on the mesh is 2.1633 eV. VASP printed these diagonal components:

```
  frequency dependent IMAGINARY DIELECTRIC FUNCTION (independent particle, no local field effects) density-density
     E(ev)      X         Y         Z
    1.500000    0.000000    0.000000    0.000000
    1.600000    0.000000    0.000000    0.000000
    1.700000    0.000000    0.000000    0.000000
    1.800000    0.000000    0.000000    0.000000
    1.900000    0.000000    0.000000    0.000000
    2.000000    0.000006    0.000008    0.000010
    2.100000    0.000814    0.000949    0.001233
    2.200000    0.016065    0.017178    0.023460
    2.300000    0.088488    0.074860    0.111946
    2.400000    0.310439    0.202043    0.350894
    2.500000    0.518575    0.357382    0.671202
    2.600000    0.779556    0.614001    0.998930
    2.700000    0.935372    0.600629    1.007295
    2.800000    1.048533    0.518186    0.880991
    2.900000    1.134076    0.710335    1.115599
    3.000000    1.310077    1.191801    1.331909
    3.100000    1.371240    1.423463    1.467695
    3.200000    1.374383    1.618885    1.682718
    3.300000    1.632052    2.011340    2.093622
    3.400000    1.923572    2.562528    3.051384
    3.500000    1.905851    2.728275    3.494796
    3.600000    1.850212    2.335816    2.939698
    3.700000    2.086997    2.460129    2.494430
    3.800000    2.611959    3.017895    2.817364
    3.900000    3.306038    3.466337    3.051447
    4.000000    3.700436    3.645295    3.147353
    4.100000    3.929849    3.617518    3.383247
    4.200000    3.889675    3.323552    3.718282
    4.300000    3.979939    3.149581    3.794347
    4.400000    4.063011    3.346744    3.544252
    4.500000    4.022927    3.502095    3.425030
    4.600000    4.218667    3.735703    3.763822
    4.700000    4.532062    3.943322    4.319667
    4.800000    4.741867    4.457497    4.496792
    4.900000    5.337041    4.947563    4.546475
    5.000000    5.645670    5.565054    4.837433
    5.100000    5.679348    6.436225    5.450914
    5.200000    5.685213    6.861487    6.156203
    5.300000    5.652562    7.008571    6.399718
    5.400000    5.806496    6.849091    5.975323
    5.500000    6.122715    6.583893    5.671530
    5.600000    6.083263    6.411018    5.336821
    5.700000    6.001136    6.586869    5.216884
    5.800000    5.705740    5.902645    4.697099
    5.900000    5.415095    5.367572    4.510618
```

### At 300 K, pattern 1, forward

The least gap on the mesh is 1.9198 eV. VASP printed these diagonal components:

```
  frequency dependent IMAGINARY DIELECTRIC FUNCTION (independent particle, no local field effects) density-density
     E(ev)      X         Y         Z
    1.500000    0.000000    0.000000    0.000000
    1.600000    0.000000    0.000000    0.000000
    1.700000    0.000007    0.000019    0.000015
    1.800000    0.000795    0.001755    0.001418
    1.900000    0.014773    0.027202    0.021574
    2.000000    0.074735    0.102373    0.085441
    2.100000    0.227290    0.172051    0.205589
    2.200000    0.369216    0.192312    0.297986
    2.300000    0.457913    0.277937    0.372818
    2.400000    0.630175    0.422823    0.488024
    2.500000    0.680973    0.459851    0.633990
    2.600000    0.757772    0.570942    0.797531
    2.700000    0.977233    0.873263    1.027941
    2.800000    1.030362    1.243262    1.376736
    2.900000    1.149500    1.571411    1.597812
    3.000000    1.582957    1.828827    1.792676
    3.100000    2.152438    2.259733    2.094528
    3.200000    2.208846    2.364097    2.144148
    3.300000    2.124525    2.459521    2.424019
    3.400000    2.185990    2.890611    2.534058
    3.500000    2.338824    3.154085    2.683842
    3.600000    2.626846    3.115866    2.772135
    3.700000    2.791259    3.278101    3.037134
    3.800000    2.973203    3.537245    3.192688
    3.900000    3.214747    3.437074    3.278173
    4.000000    3.427659    3.416928    3.532156
    4.100000    3.550013    3.462442    3.715079
    4.200000    3.531028    3.428824    3.793505
    4.300000    3.677875    3.502292    3.636499
    4.400000    4.041649    3.671822    3.401866
    4.500000    4.191788    3.954088    3.537728
    4.600000    4.182900    4.262458    3.675432
    4.700000    4.361878    4.447212    3.957089
    4.800000    4.833218    4.575201    4.248079
    4.900000    5.230493    4.813784    4.517916
    5.000000    5.189631    5.102926    4.795080
    5.100000    5.364875    5.558996    5.153048
    5.200000    5.546222    5.835795    5.461838
    5.300000    5.742842    6.074274    5.448559
    5.400000    5.972403    6.150197    5.195964
    5.500000    6.154424    6.059182    5.222496
    5.600000    5.915049    6.186393    5.372180
    5.700000    5.725872    6.430332    5.261484
    5.800000    5.505234    6.317356    5.148732
    5.900000    5.313775    5.812671    5.034179
```

### At 300 K, pattern 1, reversed

The least gap on the mesh is 1.8891 eV. VASP printed these diagonal components:

```
  frequency dependent IMAGINARY DIELECTRIC FUNCTION (independent particle, no local field effects) density-density
     E(ev)      X         Y         Z
    1.500000    0.000000    0.000000    0.000000
    1.600000    0.000000    0.000000    0.000000
    1.700000    0.000015    0.000016    0.000005
    1.800000    0.001436    0.001566    0.000573
    1.900000    0.023481    0.025444    0.016128
    2.000000    0.114068    0.098806    0.133655
    2.100000    0.321189    0.207838    0.398450
    2.200000    0.540571    0.308110    0.626434
    2.300000    0.656431    0.409598    0.766182
    2.400000    0.822942    0.600119    0.861164
    2.500000    0.985378    0.736646    0.917520
    2.600000    1.241640    1.014955    1.057295
    2.700000    1.481708    1.307852    1.258489
    2.800000    1.777663    1.574997    1.429452
    2.900000    1.860728    2.039361    1.870667
    3.000000    1.941829    2.568074    2.384640
    3.100000    2.110729    2.785306    2.514184
    3.200000    2.014111    2.677643    2.762364
    3.300000    2.010913    2.619890    2.585584
    3.400000    2.307847    2.872365    2.574170
    3.500000    2.680221    2.967568    2.777779
    3.600000    3.188361    2.959437    2.978123
    3.700000    3.584514    3.035677    3.131969
    3.800000    3.565429    3.175527    3.288472
    3.900000    3.561073    3.238314    3.392889
    4.000000    3.764210    3.341182    3.423324
    4.100000    3.651794    3.245120    3.589641
    4.200000    3.723209    3.206673    3.731299
    4.300000    3.978001    3.346785    3.860254
    4.400000    3.980149    3.620414    4.021808
    4.500000    3.924316    3.651291    4.153103
    4.600000    4.082529    4.011176    4.478111
    4.700000    4.406509    4.519389    4.724733
    4.800000    4.784496    4.841574    5.030885
    4.900000    4.904730    5.120491    5.212906
    5.000000    4.928383    5.610089    5.292567
    5.100000    5.044819    6.152300    5.615629
    5.200000    5.259479    6.404542    5.779562
    5.300000    5.580334    6.428110    5.556570
    5.400000    5.731879    6.428813    5.392633
    5.500000    5.764358    6.285916    5.297488
    5.600000    5.808290    5.866568    5.173696
    5.700000    5.662326    5.550234    5.065468
    5.800000    5.451890    5.448334    4.801327
    5.900000    5.279796    5.367644    4.642256
```

### At 300 K, pattern 2, forward

The least gap on the mesh is 1.9628 eV. VASP printed these diagonal components:

```
  frequency dependent IMAGINARY DIELECTRIC FUNCTION (independent particle, no local field effects) density-density
     E(ev)      X         Y         Z
    1.500000    0.000000    0.000000    0.000000
    1.600000    0.000000    0.000000    0.000000
    1.700000    0.000001    0.000001    0.000002
    1.800000    0.000246    0.000105    0.000462
    1.900000    0.008301    0.004171    0.015148
    2.000000    0.064022    0.045210    0.114035
    2.100000    0.227901    0.170106    0.278747
    2.200000    0.467874    0.312119    0.409649
    2.300000    0.535573    0.381009    0.579284
    2.400000    0.714227    0.479711    0.751334
    2.500000    0.960549    0.672657    1.039759
    2.600000    1.152131    0.912004    1.439908
    2.700000    1.261326    1.132323    1.844748
    2.800000    1.426412    1.443669    2.386713
    2.900000    1.651684    1.888029    3.125869
    3.000000    1.903795    2.103001    3.742928
    3.100000    1.940921    2.019416    3.553759
    3.200000    1.911546    2.208037    2.884766
    3.300000    2.149745    2.490909    2.501248
    3.400000    2.372812    2.838249    2.537816
    3.500000    2.587480    3.022543    2.590261
    3.600000    2.933265    3.160546    2.796268
    3.700000    3.211712    3.473318    2.896746
    3.800000    3.100476    3.497737    2.755704
    3.900000    3.299284    3.545304    2.897841
    4.000000    3.647847    3.877834    3.101911
    4.100000    3.787468    4.062321    3.364620
    4.200000    3.989233    4.077929    3.564763
    4.300000    4.013005    3.925979    3.529066
    4.400000    4.004276    3.954814    3.562383
    4.500000    3.910473    4.101736    3.774491
    4.600000    3.890386    4.174881    3.948262
    4.700000    4.067680    4.409812    4.048631
    4.800000    4.319149    4.594667    4.257769
    4.900000    4.671848    4.799671    4.471504
    5.000000    5.109427    5.087210    4.855281
    5.100000    5.274880    5.420064    5.314081
    5.200000    5.277444    5.682852    5.555077
    5.300000    5.479387    5.830383    5.621475
    5.400000    5.764298    6.034373    5.577755
    5.500000    5.861112    6.020915    5.495488
    5.600000    5.767775    5.994216    5.183692
    5.700000    5.646696    5.929678    4.804810
    5.800000    5.513289    5.810211    4.686868
    5.900000    5.256884    5.574724    4.782970
```

### At 300 K, pattern 2, reversed

The least gap on the mesh is 1.7625 eV. VASP printed these diagonal components:

```
  frequency dependent IMAGINARY DIELECTRIC FUNCTION (independent particle, no local field effects) density-density
     E(ev)      X         Y         Z
    1.500000    0.000000    0.000000    0.000002
    1.600000    0.000089    0.000083    0.000522
    1.700000    0.003536    0.003665    0.018062
    1.800000    0.035430    0.038977    0.122108
    1.900000    0.127197    0.127656    0.295166
    2.000000    0.204829    0.148044    0.411825
    2.100000    0.283188    0.166163    0.551096
    2.200000    0.476019    0.288476    0.612931
    2.300000    0.731250    0.480807    0.627851
    2.400000    0.903334    0.633843    0.782359
    2.500000    1.001298    0.797483    1.028016
    2.600000    1.067423    0.977126    1.110514
    2.700000    1.196425    1.168720    1.138678
    2.800000    1.294536    1.294216    1.241972
    2.900000    1.267745    1.589178    1.266491
    3.000000    1.260470    1.698368    1.280563
    3.100000    1.425120    1.768361    1.249699
    3.200000    1.740820    2.084707    1.312164
    3.300000    1.861573    2.392680    1.635491
    3.400000    2.174038    2.793355    2.221639
    3.500000    2.685318    2.989239    2.653454
    3.600000    2.753640    3.068196    3.099135
    3.700000    2.702562    2.967300    3.609477
    3.800000    2.785877    3.088981    3.800030
    3.900000    3.058740    3.224237    3.764727
    4.000000    3.214892    3.296673    3.846004
    4.100000    3.465826    3.159479    3.831520
    4.200000    3.670883    3.074906    3.765385
    4.300000    3.638223    3.129542    3.717235
    4.400000    3.750981    3.292099    3.795119
    4.500000    4.060162    3.642280    3.992492
    4.600000    4.367034    3.874162    4.218103
    4.700000    4.536674    4.147685    4.480766
    4.800000    4.820695    4.708915    4.791428
    4.900000    5.359270    5.371480    5.033678
    5.000000    5.803002    5.629819    5.093027
    5.100000    6.058982    5.816198    5.182173
    5.200000    6.132424    6.275939    5.425162
    5.300000    6.238720    6.506240    5.465099
    5.400000    6.185799    6.707832    5.500003
    5.500000    5.993281    6.663445    5.408748
    5.600000    5.693469    6.511964    5.134525
    5.700000    5.669212    6.146256    5.088412
    5.800000    5.693711    5.827967    5.059996
    5.900000    5.548424    5.937315    4.877746
```

### The onset and the weight

VASP's data file has the same curves more finely. Averaged over the three directions, over steps of 0.02 eV, and over each pair of arrangements, they are:

```
E (eV), at rest, pattern 1, pattern 2
1.60 0.0000 0.0000 0.0001
1.62 0.0000 0.0000 0.0003
1.64 0.0000 0.0000 0.0006
1.66 0.0000 0.0000 0.0013
1.68 0.0000 0.0000 0.0024
1.70 0.0000 0.0000 0.0043
1.72 0.0000 0.0000 0.0071
1.74 0.0000 0.0001 0.0112
1.76 0.0000 0.0003 0.0168
1.78 0.0000 0.0006 0.0241
1.80 0.0000 0.0013 0.0330
1.82 0.0000 0.0026 0.0436
1.84 0.0000 0.0048 0.0556
1.86 0.0000 0.0085 0.0688
1.88 0.0000 0.0139 0.0825
1.90 0.0000 0.0216 0.0962
1.92 0.0000 0.0319 0.1095
1.94 0.0000 0.0449 0.1224
1.96 0.0000 0.0608 0.1353
1.98 0.0000 0.0797 0.1492
2.00 0.0000 0.1017 0.1648
2.02 0.0000 0.1270 0.1830
2.04 0.0001 0.1556 0.2038
2.06 0.0002 0.1871 0.2271
2.08 0.0004 0.2208 0.2525
2.10 0.0010 0.2554 0.2796
2.12 0.0021 0.2891 0.3081
2.14 0.0041 0.3202 0.3376
2.16 0.0073 0.3474 0.3679
2.18 0.0122 0.3701 0.3981
2.20 0.0191 0.3889 0.4278
2.22 0.0281 0.4055 0.4561
2.24 0.0394 0.4220 0.4828
2.26 0.0534 0.4409 0.5079
2.28 0.0706 0.4635 0.5319
2.30 0.0921 0.4904 0.5560
2.32 0.1193 0.5205 0.5813
2.34 0.1532 0.5523 0.6088
2.36 0.1937 0.5834 0.6395
2.38 0.2394 0.6121 0.6736
2.40 0.2878 0.6373 0.7110
2.42 0.3359 0.6589 0.7508
2.44 0.3820 0.6778 0.7922
2.46 0.4259 0.6956 0.8341
2.48 0.4697 0.7145 0.8757
2.50 0.5160 0.7360 0.9166
2.52 0.5673 0.7613 0.9567
2.54 0.6239 0.7911 0.9960
2.56 0.6840 0.8254 1.0347
2.58 0.7434 0.8642 1.0726
2.60 0.7968 0.9069 1.1098
2.62 0.8385 0.9531 1.1462
2.64 0.8645 1.0020 1.1821
2.66 0.8730 1.0525 1.2177
2.68 0.8657 1.1036 1.2535
2.70 0.8475 1.1544 1.2905
2.72 0.8254 1.2045 1.3293
2.74 0.8070 1.2541 1.3708
2.76 0.7981 1.3039 1.4155
2.78 0.8014 1.3542 1.4636
2.80 0.8165 1.4055 1.5147
2.82 0.8406 1.4579 1.5686
2.84 0.8706 1.5114 1.6247
2.86 0.9048 1.5662 1.6822
2.88 0.9432 1.6228 1.7404
2.90 0.9871 1.6818 1.7980
2.92 1.0379 1.7437 1.8529
2.94 1.0954 1.8088 1.9025
2.96 1.1575 1.8766 1.9444
2.98 1.2198 1.9463 1.9764
3.00 1.2773 2.0165 1.9975
3.02 1.3256 2.0857 2.0082
3.04 1.3623 2.1526 2.0101
3.06 1.3880 2.2153 2.0060
3.08 1.4059 2.2717 1.9993
3.10 1.4209 2.3187 1.9931
3.12 1.4376 2.3535 1.9900
3.14 1.4591 2.3740 1.9916
3.16 1.4865 2.3801 1.9981
3.18 1.5198 2.3744 2.0091
3.20 1.5591 2.3618 2.0239
3.22 1.6056 2.3486 2.0421
3.24 1.6616 2.3404 2.0644
3.26 1.7303 2.3408 2.0924
3.28 1.8139 2.3513 2.1279
3.30 1.9132 2.3712 2.1726
3.32 2.0264 2.3992 2.2266
3.34 2.1493 2.4336 2.2887
3.36 2.2761 2.4730 2.3557
3.38 2.3994 2.5159 2.4238
3.40 2.5113 2.5609 2.4893
3.42 2.6046 2.6061 2.5504
3.44 2.6732 2.6500 2.6064
3.46 2.7137 2.6916 2.6583
3.48 2.7248 2.7304 2.7074
3.50 2.7081 2.7669 2.7546
3.52 2.6667 2.8018 2.8003
3.54 2.6054 2.8359 2.8442
3.56 2.5307 2.8698 2.8864
3.58 2.4510 2.9044 2.9276
3.60 2.3762 2.9402 2.9685
3.62 2.3168 2.9779 3.0096
3.64 2.2814 3.0177 3.0500
3.66 2.2752 3.0592 3.0876
3.68 2.2987 3.1014 3.1194
3.70 2.3485 3.1430 3.1429
3.72 2.4191 3.1820 3.1573
3.74 2.5050 3.2170 3.1638
3.76 2.6018 3.2467 3.1657
3.78 2.7064 3.2704 3.1670
3.80 2.8158 3.2885 3.1719
3.82 2.9259 3.3020 3.1830
3.84 3.0315 3.3129 3.2018
3.86 3.1269 3.3237 3.2281
3.88 3.2080 3.3368 3.2609
3.90 3.2738 3.3540 3.2985
3.92 3.3267 3.3762 3.3393
3.94 3.3715 3.4027 3.3812
3.96 3.4133 3.4314 3.4226
3.98 3.4551 3.4594 3.4617
4.00 3.4976 3.4839 3.4972
4.02 3.5391 3.5029 3.5281
4.04 3.5766 3.5162 3.5541
4.06 3.6074 3.5248 3.5758
4.08 3.6296 3.5307 3.5945
4.10 3.6430 3.5357 3.6119
4.12 3.6490 3.5410 3.6292
4.14 3.6497 3.5470 3.6469
4.16 3.6478 3.5535 3.6643
4.18 3.6455 3.5606 3.6794
4.20 3.6439 3.5692 3.6901
4.22 3.6433 3.5807 3.6944
4.24 3.6430 3.5961 3.6915
4.26 3.6426 3.6161 3.6826
4.28 3.6418 3.6402 3.6704
4.30 3.6413 3.6670 3.6592
4.32 3.6419 3.6946 3.6534
4.34 3.6440 3.7212 3.6565
4.36 3.6470 3.7460 3.6703
4.38 3.6500 3.7687 3.6944
4.40 3.6512 3.7895 3.7269
4.42 3.6499 3.8094 3.7646
4.44 3.6466 3.8293 3.8041
4.46 3.6433 3.8505 3.8429
4.48 3.6433 3.8744 3.8794
4.50 3.6508 3.9024 3.9135
4.52 3.6700 3.9353 3.9458
4.54 3.7047 3.9737 3.9776
4.56 3.7569 4.0169 4.0100
4.58 3.8256 4.0646 4.0437
4.60 3.9064 4.1156 4.0789
4.62 3.9919 4.1693 4.1156
4.64 4.0743 4.2253 4.1537
4.66 4.1477 4.2831 4.1937
4.68 4.2103 4.3423 4.2362
4.70 4.2649 4.4029 4.2822
4.72 4.3167 4.4646 4.3326
4.74 4.3710 4.5276 4.3879
4.76 4.4309 4.5914 4.4483
4.78 4.4963 4.6555 4.5133
4.80 4.5655 4.7187 4.5823
4.82 4.6369 4.7793 4.6545
4.84 4.7099 4.8354 4.7288
4.86 4.7852 4.8855 4.8040
4.88 4.8633 4.9290 4.8785
4.90 4.9437 4.9665 4.9510
4.92 5.0249 4.9999 5.0203
4.94 5.1052 5.0321 5.0859
4.96 5.1845 5.0665 5.1479
4.98 5.2648 5.1062 5.2067
5.00 5.3499 5.1537 5.2628
5.02 5.4427 5.2096 5.3165
5.04 5.5437 5.2733 5.3680
5.06 5.6498 5.3421 5.4172
5.08 5.7554 5.4127 5.4647
5.10 5.8549 5.4813 5.5110
5.12 5.9448 5.5443 5.5567
5.14 6.0255 5.5994 5.6018
5.16 6.0993 5.6456 5.6456
5.18 6.1688 5.6834 5.6869
5.20 6.2338 5.7142 5.7245
5.22 6.2910 5.7400 5.7576
5.24 6.3351 5.7620 5.7862
5.26 6.3609 5.7805 5.8113
5.28 6.3663 5.7950 5.8343
5.30 6.3527 5.8048 5.8569
5.32 6.3252 5.8100 5.8801
5.34 6.2906 5.8117 5.9037
5.36 6.2566 5.8116 5.9266
5.38 6.2290 5.8114 5.9466
5.40 6.2108 5.8120 5.9612
5.42 6.2008 5.8131 5.9681
5.44 6.1938 5.8134 5.9659
5.46 6.1825 5.8115 5.9543
5.48 6.1606 5.8061 5.9342
5.50 6.1254 5.7971 5.9068
5.52 6.0795 5.7847 5.8739
5.54 6.0302 5.7699 5.8369
5.56 5.9868 5.7538 5.7972
5.58 5.9572 5.7371 5.7560
5.60 5.9447 5.7203 5.7144
5.62 5.9476 5.7032 5.6739
5.64 5.9586 5.6851 5.6363
5.66 5.9672 5.6649 5.6027
5.68 5.9620 5.6420 5.5734
5.70 5.9331 5.6158 5.5476
5.72 5.8750 5.5865 5.5240
5.74 5.7880 5.5544 5.5010
5.76 5.6784 5.5202 5.4777
5.78 5.5568 5.4838 5.4545
5.80 5.4359 5.4453 5.4321
5.82 5.3270 5.4049 5.4111
5.84 5.2377 5.3628 5.3914
5.86 5.1710 5.3205 5.3722
5.88 5.1259 5.2795 5.3520
5.90 5.0986 5.2420 5.3295
5.92 5.0836 5.2092 5.3039
5.94 5.0754 5.1812 5.2751
```

Each is summed from zero, a row standing for 0.01 eV on either side, and the table gives the photon energy by which the area reaches each value. Areas are used since the mesh leaves spikes in the curve itself.

| Area under ε₂ from zero (eV) | Reached at rest by (eV) | At 300 K, pattern 1 (eV) | At 300 K, pattern 2 (eV) | Shift (meV) |
| --- | --- | --- | --- | --- |
| 0.01 | 2.337 | 2.030 | 1.920 | −362 ± 55 |
| 0.03 | 2.421 | 2.123 | 2.048 | −335 ± 38 |
| 0.1 | 2.560 | 2.300 | 2.248 | −286 ± 26 |
| 0.3 | 2.805 | 2.592 | 2.530 | −244 ± 31 |
| 1 | 3.324 | 3.059 | 3.005 | −292 ± 27 |
| 3 | 4.048 | 3.803 | 3.799 | −247 ± 2 |

The area in each window, in eV, shows how the motion changes the absorption there.

| Window (eV) | At rest | At 300 K |
| --- | --- | --- |
| 1.5 to 2.0 | 0.0000 | 0.0137 ± 0.0072 |
| 2.0 to 2.5 | 0.0639 | 0.2348 ± 0.0157 |
| 2.5 to 3.0 | 0.4341 | 0.6843 ± 0.0337 |
| 3.0 to 3.5 | 0.9432 | 1.1530 ± 0.0488 |
| 3.5 to 4.0 | 1.3887 | 1.5785 ± 0.0072 |
| 4.0 to 4.5 | 1.8167 | 1.8323 ± 0.0071 |
| 4.5 to 5.0 | 2.2150 | 2.2598 ± 0.0125 |
| 5.0 to 5.5 | 3.0442 | 2.8493 ± 0.0180 |

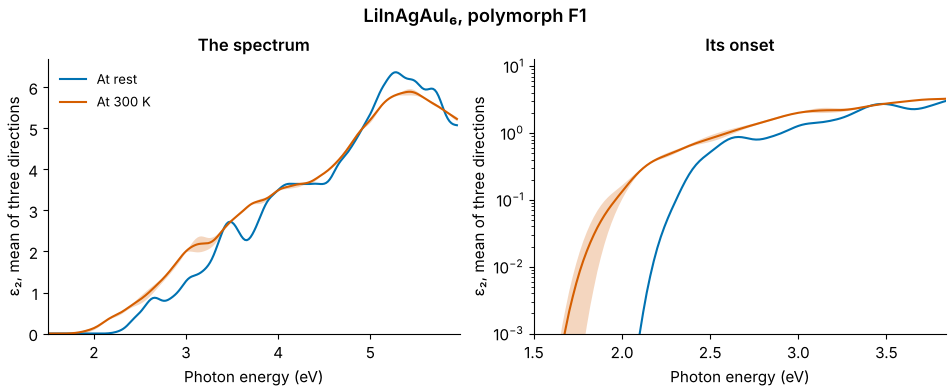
The imaginary part of the permittivity in a supercell of 60 atoms, at rest and displaced as at 300 K, on a linear and a logarithmic scale. The shading spans the two pairs of arrangements. Both curves have the same Gaussian smearing of 0.1 eV.

### Limits

The mesh's least gap at rest is 2.16 eV, against 2.09 eV at the wave vectors where the gap's shift is followed. A mesh this coarse can leave false peaks in either curve, and no finer one was tried.

The smallest areas can follow the smearing's tail and each arrangement's outermost levels, whose least gaps on the mesh are 1.92, 1.89, 1.96 and 1.76 eV. Those depend on the supercell's size, so these shifts aren't the gap's.

Electrons and holes don't interact, the gap is that of r²SCAN+rVV10, and spin–orbit coupling, thermal expansion and polar waves longer than the supercell are left out.

The bars are half the difference between two pairs of arrangements, and at least one in the last digit. They cover sampling alone, and two pairs can agree by chance.

The displacements are those of PET-MAD's harmonic phonons, and DFT's restoring work on them is 1.08 times the harmonic one.

### Wall time and hardware

VASP, r²SCAN+rVV10, self-consistent density and optical spectrum of a supercell of 60 atoms: a median of 29 min of wall time each (16 to 43 over 5 runs, to the nearest minute), on 60 virtual x86-64 CPUs of shared hosts, with one rank on each or on every other one
